# Thermal expansion and heat capacity: LuTa3SeBr22, polymorph S2

The nominal charges in LuTa3SeBr22 are Lu +3, Ta +5, Se +4 and Br -1.

The phonons here are calculated in the learned interatomic potential that was used for the structure search.

A harmonic crystal doesn't expand. A real one does because its frequencies change with strain, so that straining it can lower the phonons' free energy at the cost of some elastic energy. Two routes are taken. The first expands to first order about the static structure, which gives every direction. The second finds the least of the free energy over several volumes, which also gives the bulk modulus against temperature, but it keeps the static shape of the cell at each volume. Neither includes the change of frequency that the phonons' own amplitudes bring.

## Polymorph S2

The structure (P1, 27 atoms) was taken from DFT and relaxed again in the learned potential, since phonons need a structure at rest in the forces that are used. Its volume went from 31.276 to 30.411 Å³ per atom, a change of −2.8%, and the furthest that an atom moved within the cell was 0.036 Å. The conventional cell is then a = 6.518, b = 7.123 and c = 19.764 Å, with α = 89.9°, β = 89.7° and γ = 63.5°.

The force constants come from moving each of the 27 atoms of the primitive cell by ±0.02 Å along three axes, in a supercell of 1431 atoms whose shortest repeat is 36.5 Å. On a mesh of 14×12×4 wave vectors, which avoids Γ, the frequencies reach 8.47 THz and average 3.58 THz. As interpolated, the lowest is imaginary, at 0.13i THz, and the 0.02% of the modes that are imaginary or under 0.1 THz are left out of every sum.

The softest interpolated modes were calculated again in supercells that hold their wave vectors, which are given in the conventional cell's reciprocal axes.

| q | Atoms in the supercell | Lowest mode as interpolated (THz) | Calculated directly (THz) |
| --- | --- | --- | --- |
| (−1/26, 3/26, −3/26) | 702 | 0.14i | 0.24 |
| (0, 1/8, −1/8) | 216 | 0.12i | 0.21 |

The mesh's modes are spread as follows, per atom of the crystal. Each mode is divided among the elements by their shares of its kinetic energy.

| Frequency (THz) | All | Se | Br | Lu | Ta |
| --- | --- | --- | --- | --- | --- |
| 0.00 to 0.28 | 0.0042 | 0.0001 | 0.0029 | 0.0003 | 0.0009 |
| 0.28 to 0.56 | 0.0325 | 0.0008 | 0.0225 | 0.0020 | 0.0072 |
| 0.56 to 0.85 | 0.1178 | 0.0025 | 0.0823 | 0.0074 | 0.0256 |
| 0.85 to 1.13 | 0.2094 | 0.0035 | 0.1539 | 0.0154 | 0.0366 |
| 1.13 to 1.41 | 0.1721 | 0.0038 | 0.1475 | 0.0068 | 0.0139 |
| 1.41 to 1.69 | 0.1955 | 0.0038 | 0.1790 | 0.0041 | 0.0087 |
| 1.69 to 1.98 | 0.1163 | 0.0010 | 0.1036 | 0.0096 | 0.0021 |
| 1.98 to 2.26 | 0.1508 | 0.0018 | 0.1281 | 0.0086 | 0.0124 |
| 2.26 to 2.54 | 0.2038 | 0.0026 | 0.1768 | 0.0077 | 0.0168 |
| 2.54 to 2.82 | 0.1674 | 0.0041 | 0.1418 | 0.0077 | 0.0139 |
| 2.82 to 3.11 | 0.0960 | 0.0012 | 0.0788 | 0.0005 | 0.0156 |
| 3.11 to 3.39 | 0.2156 | 0.0025 | 0.1841 | 0.0018 | 0.0272 |
| 3.39 to 3.67 | 0.1765 | 0.0031 | 0.1507 | 0.0009 | 0.0217 |
| 3.67 to 3.95 | 0.1097 | 0.0065 | 0.1005 | 0.0011 | 0.0016 |
| 3.95 to 4.24 | 0.0689 | 0.0041 | 0.0630 | 0.0010 | 0.0007 |
| 4.24 to 4.52 | 0.0722 | 0.0019 | 0.0632 | 0.0009 | 0.0063 |
| 4.52 to 4.80 | 0.0947 | 0.0021 | 0.0897 | 0.0004 | 0.0025 |
| 4.80 to 5.08 | 0.0963 | 0.0009 | 0.0906 | 0.0022 | 0.0027 |
| 5.08 to 5.37 | 0.0789 | 0.0011 | 0.0681 | 0.0087 | 0.0010 |
| 5.37 to 5.65 | 0.0623 | 0.0008 | 0.0437 | 0.0176 | 0.0001 |
| 5.65 to 5.93 | 0.0030 | 0.0000 | 0.0020 | 0.0009 | 0.0000 |
| 6.21 to 6.50 | 0.0018 | 0.0009 | 0.0007 | 0.0001 | 0.0000 |
| 6.50 to 6.78 | 0.1267 | 0.0113 | 0.1005 | 0.0016 | 0.0132 |
| 6.78 to 7.06 | 0.0236 | 0.0097 | 0.0110 | 0.0010 | 0.0019 |
| 7.06 to 7.34 | 0.0548 | 0.0059 | 0.0329 | 0.0003 | 0.0156 |
| 7.34 to 7.63 | 0.1257 | 0.0173 | 0.0811 | 0.0012 | 0.0262 |
| 7.63 to 7.91 | 0.1069 | 0.0095 | 0.0719 | 0.0007 | 0.0248 |
| 7.91 to 8.19 | 0.0907 | 0.0070 | 0.0586 | 0.0005 | 0.0246 |
| 8.19 to 8.47 | 0.0255 | 0.0013 | 0.0148 | 0.0001 | 0.0092 |

### Heat capacity and entropy

With x = hν/kT, a mode adds k·x²eˣ/(eˣ − 1)² to the heat capacity, k[x/(eˣ − 1) − ln(1 − e⁻ˣ)] to the entropy, and hν/2 + kT ln(1 − e⁻ˣ) to the free energy. These are averaged over the mesh, and given per atom. The mean square frequency is 17.76 THz², which corresponds to a Debye temperature of (h/k)·√(5⟨ν²⟩/3) = 261 K.

| T (K) | Free energy (meV) | Energy (meV) | Entropy (k) | Cv (k) | Cv (J/(g K)) |
| --- | --- | --- | --- | --- | --- |
| 0 | 22.22 | 22.22 | 0.0000 | 0.0000 | 0.0000 |
| 30 | 21.75 | 23.13 | 0.5344 | 0.8830 | 0.0776 |
| 40 | 21.16 | 24.03 | 0.8345 | 1.2098 | 0.1063 |
| 50 | 20.31 | 25.20 | 1.1348 | 1.4838 | 0.1304 |
| 75 | 17.09 | 28.97 | 1.8384 | 1.9816 | 0.1741 |
| 100 | 12.45 | 33.60 | 2.4547 | 2.2936 | 0.2015 |
| 125 | 6.57 | 38.77 | 2.9894 | 2.4917 | 0.2190 |
| 150 | −0.38 | 44.29 | 3.4559 | 2.6211 | 0.2303 |
| 200 | −17.01 | 55.94 | 4.2328 | 2.7698 | 0.2434 |
| 250 | −36.64 | 68.06 | 4.8600 | 2.8468 | 0.2502 |
| 300 | −58.74 | 80.43 | 5.3833 | 2.8912 | 0.2541 |
| 350 | −82.93 | 92.95 | 5.8312 | 2.9189 | 0.2565 |
| 400 | −108.91 | 105.57 | 6.2223 | 2.9372 | 0.2581 |
| 450 | −136.48 | 118.25 | 6.5690 | 2.9500 | 0.2592 |
| 500 | −165.47 | 130.98 | 6.8803 | 2.9592 | 0.2600 |
| 600 | −227.16 | 156.54 | 7.4210 | 2.9713 | 0.2611 |
| 700 | −293.13 | 182.18 | 7.8796 | 2.9787 | 0.2617 |
| 800 | −362.79 | 207.87 | 8.2777 | 2.9835 | 0.2622 |
| 900 | −435.66 | 233.59 | 8.6293 | 2.9868 | 0.2625 |
| 1000 | −511.40 | 259.34 | 8.9441 | 2.9892 | 0.2627 |

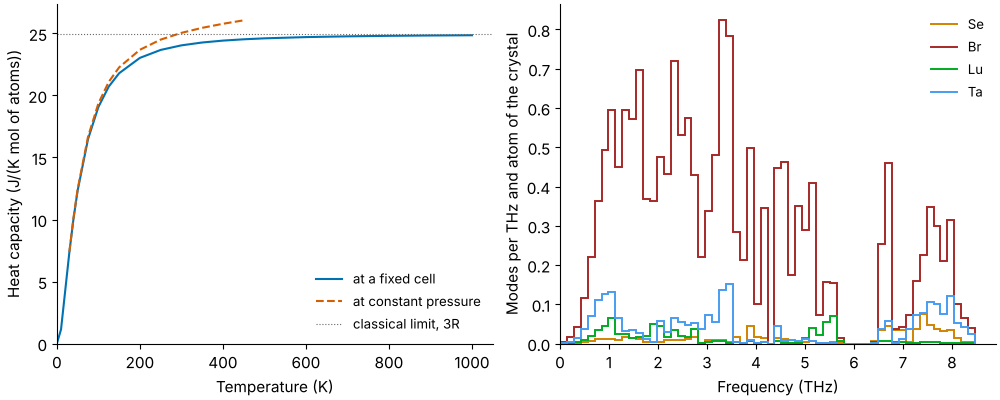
The lattice's heat capacity in S2 (left), and the density of the phonons from which it comes, divided among the elements by their shares of each mode's kinetic energy (right). The curve at constant pressure ends before the strain from warming passes 1.7% in the mean or 3% in one direction.

### Stiffness

The cell was strained by ±0.6% in each of the six Voigt directions, with shears as engineering strains, and its atoms were relaxed each time. x, y and z are the Cartesian axes in which the conventional cell's unit vectors are a = (1.000, 0.000, 0.000), b = (0.446, 0.895, 0.000), c = (0.005, −0.001, 1.000). Stresses are in GPa, and positive in tension.

| Strain | xx | yy | zz | yz | xz | xy | Energy (meV/atom) | Largest shift (Å) |
| --- | --- | --- | --- | --- | --- | --- | --- | --- |
| +xx | 0.142 | 0.032 | 0.051 | 0.007 | −0.003 | 0.003 | 0.082 | 0.013 |
| −xx | −0.156 | −0.033 | −0.054 | −0.007 | 0.003 | −0.004 | 0.087 | 0.013 |
| +yy | 0.031 | 0.129 | 0.041 | −0.014 | 0.000 | 0.003 | 0.075 | 0.012 |
| −yy | −0.034 | −0.143 | −0.044 | 0.014 | 0.000 | −0.003 | 0.080 | 0.012 |
| +zz | 0.050 | 0.040 | 0.160 | 0.015 | 0.004 | −0.002 | 0.093 | 0.021 |
| −zz | −0.054 | −0.045 | −0.176 | −0.018 | −0.004 | 0.003 | 0.099 | 0.020 |
| +yz | 0.007 | −0.015 | 0.015 | 0.047 | −0.002 | 0.000 | 0.027 | 0.010 |
| −yz | −0.007 | 0.013 | −0.018 | −0.046 | 0.002 | 0.001 | 0.026 | 0.010 |
| +xz | −0.004 | 0.000 | 0.003 | −0.002 | 0.046 | 0.006 | 0.026 | 0.013 |
| −xz | 0.002 | 0.000 | −0.005 | 0.002 | −0.046 | −0.006 | 0.026 | 0.013 |
| +xy | 0.003 | 0.002 | −0.003 | 0.000 | 0.006 | 0.035 | 0.020 | 0.009 |
| −xy | −0.004 | −0.005 | 0.002 | 0.001 | −0.005 | −0.036 | 0.021 | 0.008 |

Each column of the stiffness is the difference between two such stresses over 0.012. So C₁₁ = (0.142 − (−0.156))/0.012 = 24.8 GPa. Making the matrix symmetric and giving it the relaxed structure's symmetry changes no entry by more than 0.1 GPa.

| C (GPa) | xx | yy | zz | yz | xz | xy |
| --- | --- | --- | --- | --- | --- | --- |
| xx | 24.8 | 5.4 | 8.7 | 1.2 | −0.5 | 0.6 |
| yy | 5.4 | 22.7 | 7.1 | −2.3 | 0.0 | 0.6 |
| zz | 8.7 | 7.1 | 28.0 | 2.7 | 0.7 | −0.5 |
| yz | 1.2 | −2.3 | 2.7 | 7.8 | −0.3 | −0.1 |
| xz | −0.5 | 0.0 | 0.7 | −0.3 | 7.6 | 0.9 |
| xy | 0.6 | 0.6 | −0.5 | −0.1 | 0.9 | 6.0 |

Its least eigenvalue is 5.4 GPa, so it resists every strain. Its inverse is the compliance S, and one over the sum of S's upper left nine entries is the static bulk modulus under even pressure, 12.9 GPa.

### Grüneisen parameters

The force constants were calculated again in each of the twelve strained cells. A mode with eigenvector e and angular frequency ω then has γᵢ = −⟨e|∂D/∂εᵢ|e⟩/(2ω²) = −∂ln ω/∂εᵢ, where D is the dynamical matrix, and its volume parameter is the mean of γ along x, y and z. The optical modes at Γ are these. Modes within 0.005 THz share their mean. No separate long-range electric term is added to the phonons, so the splitting of longitudinal from transverse optical modes is missing at Γ and rough near it.

| Mode | THz | Mostly | γ xx | γ yy | γ zz | γ volume |
| --- | --- | --- | --- | --- | --- | --- |
| 4 | 0.53 | Br 68% | 3.52 | 2.28 | 7.70 | 4.50 |
| 5 | 0.57 | Br 72% | 5.10 | 1.82 | 2.78 | 3.23 |
| 6 | 0.62 | Br 71% | 3.78 | 2.26 | 2.54 | 2.86 |
| 7 | 0.66 | Br 74% | 1.87 | 3.95 | 3.87 | 3.23 |
| 8 | 0.90 | Br 69% | 2.38 | 2.56 | 8.86 | 4.60 |
| 9 | 0.91 | Br 70% | 4.02 | 2.29 | 4.86 | 3.73 |
| 10 | 1.09 | Br 69% | 2.22 | 2.81 | 3.36 | 2.80 |
| 11 | 1.15 | Br 80% | 1.74 | 3.04 | 3.31 | 2.70 |
| 12 | 1.29 | Br 97% | 2.32 | 3.48 | 2.80 | 2.87 |
| 13 | 1.31 | Br 93% | 2.64 | 3.02 | 2.15 | 2.60 |
| 14 | 1.37 | Br 86% | 2.26 | 1.83 | 2.64 | 2.24 |
| 15 | 1.42 | Br 80% | 1.07 | 1.21 | 2.63 | 1.63 |
| 16 | 1.48 | Br 93% | 2.96 | 1.66 | 1.86 | 2.16 |
| 17 | 1.52 | Br 95% | 2.59 | 1.84 | 3.01 | 2.48 |
| 18 | 1.57 | Br 97% | 2.60 | 1.74 | 2.95 | 2.43 |
| 19 | 1.60 | Br 98% | 2.57 | 2.25 | 2.81 | 2.54 |
| 20 | 1.65 | Br 95% | 1.73 | 1.79 | 2.58 | 2.03 |
| 21 | 1.71 | Br 98% | 2.42 | 1.48 | 3.31 | 2.40 |
| 22 | 1.80 | Br 89% | 1.76 | 0.93 | 1.62 | 1.44 |
| 23 | 1.91 | Br 96% | 1.28 | 2.04 | 1.36 | 1.56 |
| 24 | 2.05 | Br 83% | 1.08 | 0.82 | 0.96 | 0.95 |
| 25 | 2.08 | Br 78% | 0.86 | 0.50 | 2.03 | 1.13 |
| 26 | 2.18 | Br 93% | 0.93 | 0.76 | 1.09 | 0.93 |
| 27 | 2.22 | Br 88% | 0.99 | 0.75 | 1.31 | 1.01 |
| 28 | 2.27 | Br 77% | 0.92 | 0.59 | 0.85 | 0.78 |
| 29 | 2.33 | Br 77% | 1.05 | 0.87 | 0.97 | 0.96 |
| 30 | 2.40 | Br 95% | 1.33 | 1.19 | 1.38 | 1.30 |
| 31 | 2.47 | Br 92% | 0.96 | 0.68 | 0.87 | 0.84 |
| 32 | 2.51 | Br 90% | 0.96 | 0.78 | 1.27 | 1.00 |
| 33 | 2.64 | Br 75% | 0.58 | 0.48 | 0.94 | 0.67 |
| 34 | 2.64 | Br 90% | 0.78 | 0.72 | 0.83 | 0.77 |
| 35 | 2.67 | Br 84% | 0.70 | 0.78 | 1.17 | 0.88 |
| 36 | 2.71 | Br 83% | 0.78 | 0.56 | 1.12 | 0.82 |
| 37 | 2.82 | Br 87% | 0.94 | 0.92 | 0.64 | 0.83 |
| 38 | 2.84 | Br 84% | 0.71 | 0.80 | 0.70 | 0.74 |
| 39 | 3.07 | Br 74% | 0.16 | 0.70 | 0.30 | 0.38 |
| 40 | 3.13 | Br 86% | 0.52 | 0.99 | 0.51 | 0.67 |
| 41 | 3.22 | Br 81% | 0.08 | 0.65 | 0.14 | 0.29 |
| 42 | 3.26 | Br 83% | 0.30 | 0.37 | 0.10 | 0.26 |
| 43 | 3.29 | Br 81% | 0.20 | 0.24 | −0.06 | 0.13 |
| 44 | 3.33 | Br 88% | 0.57 | 0.50 | 0.42 | 0.50 |
| 45 | 3.38 | Br 85% | 0.43 | 0.53 | 0.31 | 0.43 |
| 46 | 3.42 | Br 88% | 0.27 | 0.49 | 0.44 | 0.40 |
| 47 | 3.44 | Br 77% | 0.27 | 0.37 | 0.37 | 0.34 |
| 48 | 3.46 | Br 75% | 0.17 | 0.42 | 0.39 | 0.33 |
| 49 | 3.51 | Br 97% | 0.67 | 0.67 | 0.62 | 0.66 |
| 50 | 3.59 | Br 90% | 0.47 | 0.49 | 1.44 | 0.80 |
| 51 | 3.78 | Br 99% | 0.68 | 0.55 | 0.50 | 0.57 |
| 52 | 3.86 | Br 83% | 0.17 | 0.45 | 0.60 | 0.41 |
| 53 | 3.87 | Br 88% | 0.26 | 0.39 | 0.66 | 0.43 |
| 54 | 3.97 | Br 87% | 0.28 | 0.80 | 0.82 | 0.63 |
| 55 | 4.13 | Br 98% | 0.25 | 0.38 | 0.90 | 0.51 |
| 56 | 4.42 | Br 85% | 0.37 | 0.25 | 0.85 | 0.49 |
| 57 | 4.57 | Br 89% | 0.26 | 0.50 | 0.47 | 0.41 |
| 58 | 4.62 | Br 100% | 0.22 | 0.07 | 0.91 | 0.40 |
| 59 | 4.72 | Br 94% | 0.56 | 0.48 | 0.61 | 0.55 |
| 60 | 4.84 | Br 96% | 0.69 | 0.36 | 0.06 | 0.37 |
| 61 | 5.01 | Br 93% | 0.35 | 0.25 | 0.46 | 0.35 |
| 62 | 5.03 | Br 79% | 0.50 | 0.28 | 0.86 | 0.55 |
| 63 | 5.04 | Br 95% | 0.24 | 0.30 | 0.41 | 0.32 |
| 64 | 5.20 | Br 96% | 0.64 | 0.33 | 0.27 | 0.41 |
| 65 | 5.48 | Br 67% | 0.95 | 0.28 | 0.21 | 0.48 |
| 66 | 5.63 | Br 71% | 0.44 | 0.36 | 0.50 | 0.43 |
| 67 | 6.42 | Se 57% | 0.51 | 0.08 | 0.26 | 0.28 |
| 68 | 6.54 | Br 80% | 0.23 | 0.06 | −0.08 | 0.07 |
| 69 | 6.68 | Br 85% | 0.20 | 0.20 | 0.06 | 0.15 |
| 70 | 6.73 | Br 85% | 0.26 | 0.16 | −0.05 | 0.12 |
| 71 | 7.10 | Br 71% | 0.21 | 0.22 | −0.10 | 0.11 |
| 72 | 7.14 | Br 61% | 0.18 | 0.02 | −0.15 | 0.01 |
| 73 | 7.25 | Br 66% | 0.18 | 0.06 | −0.08 | 0.06 |
| 74 | 7.46 | Br 73% | 0.12 | 0.12 | 0.18 | 0.14 |
| 75 | 7.48 | Br 48% | 0.13 | −0.03 | 0.28 | 0.13 |
| 76 | 7.55 | Br 67% | 0.15 | 0.01 | 0.35 | 0.17 |
| 77 | 7.61 | Br 70% | 0.14 | 0.03 | 0.37 | 0.18 |
| 78 | 7.76 | Br 64% | 0.14 | −0.03 | 0.33 | 0.15 |
| 79 | 7.98 | Br 60% | 0.10 | 0.19 | 0.19 | 0.16 |
| 80 | 8.02 | Br 72% | 0.09 | 0.30 | 0.25 | 0.21 |
| 81 | 8.09 | Br 68% | 0.14 | 0.30 | 0.31 | 0.25 |

Over the whole mesh, with the branches numbered by frequency at each wave vector:

| Branch | Range (THz) | Mean γ | Its standard deviation | Heat capacity at 300 K (k) | Mostly |
| --- | --- | --- | --- | --- | --- |
| 1 | 0.13i to 0.79 | 4.37 | 2.08 | 0.981 | Br 68% |
| 2 | 0.11 to 0.85 | 3.66 | 0.59 | 0.999 | Br 69% |
| 3 | 0.17 to 0.92 | 3.63 | 0.39 | 0.999 | Br 71% |
| 4 | 0.40 to 0.98 | 3.47 | 0.32 | 0.999 | Br 72% |
| 5 | 0.43 to 1.01 | 3.52 | 0.34 | 0.998 | Br 73% |
| 6 | 0.64 to 1.04 | 3.47 | 0.30 | 0.998 | Br 73% |
| 7 | 0.69 to 1.07 | 3.48 | 0.29 | 0.998 | Br 74% |
| 8 | 0.83 to 1.10 | 3.41 | 0.32 | 0.998 | Br 73% |
| 9 | 0.89 to 1.12 | 3.33 | 0.33 | 0.998 | Br 72% |
| 10 | 0.98 to 1.16 | 3.29 | 0.27 | 0.997 | Br 73% |
| 11 | 1.11 to 1.23 | 3.30 | 0.30 | 0.997 | Br 78% |
| 12 | 1.17 to 1.30 | 2.89 | 0.25 | 0.997 | Br 88% |
| 13 | 1.24 to 1.33 | 2.69 | 0.25 | 0.996 | Br 89% |
| 14 | 1.30 to 1.41 | 2.28 | 0.29 | 0.996 | Br 88% |
| 15 | 1.38 to 1.46 | 2.18 | 0.21 | 0.996 | Br 88% |
| 16 | 1.41 to 1.50 | 2.33 | 0.15 | 0.995 | Br 91% |
| 17 | 1.48 to 1.58 | 2.27 | 0.21 | 0.995 | Br 90% |
| 18 | 1.54 to 1.63 | 2.26 | 0.20 | 0.995 | Br 91% |
| 19 | 1.60 to 1.66 | 2.23 | 0.18 | 0.994 | Br 94% |
| 20 | 1.64 to 1.72 | 2.16 | 0.14 | 0.994 | Br 94% |
| 21 | 1.71 to 1.78 | 2.14 | 0.16 | 0.994 | Br 92% |
| 22 | 1.78 to 1.92 | 1.48 | 0.20 | 0.993 | Br 86% |
| 23 | 1.86 to 2.01 | 1.34 | 0.15 | 0.992 | Br 87% |
| 24 | 1.98 to 2.07 | 1.07 | 0.09 | 0.991 | Br 81% |
| 25 | 2.05 to 2.10 | 1.15 | 0.08 | 0.991 | Br 81% |
| 26 | 2.10 to 2.22 | 1.14 | 0.05 | 0.990 | Br 92% |
| 27 | 2.18 to 2.27 | 0.96 | 0.09 | 0.989 | Br 85% |
| 28 | 2.26 to 2.30 | 0.97 | 0.09 | 0.989 | Br 84% |
| 29 | 2.30 to 2.35 | 0.94 | 0.05 | 0.989 | Br 86% |
| 30 | 2.33 to 2.40 | 1.11 | 0.10 | 0.988 | Br 91% |
| 31 | 2.37 to 2.47 | 0.92 | 0.11 | 0.987 | Br 89% |
| 32 | 2.46 to 2.51 | 0.77 | 0.16 | 0.987 | Br 85% |
| 33 | 2.49 to 2.63 | 0.79 | 0.06 | 0.986 | Br 86% |
| 34 | 2.53 to 2.65 | 0.84 | 0.12 | 0.986 | Br 88% |
| 35 | 2.62 to 2.69 | 0.83 | 0.08 | 0.985 | Br 89% |
| 36 | 2.68 to 2.74 | 0.78 | 0.10 | 0.984 | Br 80% |
| 37 | 2.72 to 2.82 | 0.81 | 0.14 | 0.984 | Br 81% |
| 38 | 2.84 to 2.97 | 0.62 | 0.07 | 0.982 | Br 85% |
| 39 | 2.98 to 3.12 | 0.34 | 0.07 | 0.981 | Br 74% |
| 40 | 3.06 to 3.17 | 0.50 | 0.08 | 0.980 | Br 89% |
| 41 | 3.17 to 3.22 | 0.29 | 0.03 | 0.979 | Br 86% |
| 42 | 3.19 to 3.28 | 0.35 | 0.05 | 0.978 | Br 89% |
| 43 | 3.24 to 3.31 | 0.27 | 0.05 | 0.977 | Br 77% |
| 44 | 3.29 to 3.34 | 0.28 | 0.08 | 0.977 | Br 84% |
| 45 | 3.32 to 3.39 | 0.32 | 0.05 | 0.976 | Br 87% |
| 46 | 3.35 to 3.43 | 0.37 | 0.05 | 0.976 | Br 91% |
| 47 | 3.41 to 3.45 | 0.33 | 0.06 | 0.975 | Br 82% |
| 48 | 3.44 to 3.48 | 0.38 | 0.05 | 0.975 | Br 83% |
| 49 | 3.46 to 3.50 | 0.41 | 0.12 | 0.975 | Br 81% |
| 50 | 3.59 to 3.68 | 0.77 | 0.03 | 0.972 | Br 90% |
| 51 | 3.62 to 3.78 | 0.43 | 0.08 | 0.971 | Br 99% |
| 52 | 3.83 to 3.88 | 0.43 | 0.08 | 0.969 | Br 91% |
| 53 | 3.86 to 3.95 | 0.52 | 0.08 | 0.968 | Br 88% |
| 54 | 3.92 to 4.19 | 0.58 | 0.03 | 0.966 | Br 87% |
| 55 | 4.13 to 4.23 | 0.53 | 0.04 | 0.963 | Br 95% |
| 56 | 4.41 to 4.49 | 0.47 | 0.04 | 0.959 | Br 87% |
| 57 | 4.44 to 4.63 | 0.49 | 0.06 | 0.958 | Br 88% |
| 58 | 4.47 to 4.70 | 0.44 | 0.03 | 0.957 | Br 93% |
| 59 | 4.62 to 4.73 | 0.46 | 0.05 | 0.955 | Br 97% |
| 60 | 4.72 to 4.85 | 0.35 | 0.02 | 0.952 | Br 95% |
| 61 | 4.82 to 5.02 | 0.37 | 0.03 | 0.951 | Br 96% |
| 62 | 5.02 to 5.12 | 0.31 | 0.07 | 0.947 | Br 94% |
| 63 | 5.03 to 5.16 | 0.47 | 0.07 | 0.946 | Br 87% |
| 64 | 5.14 to 5.27 | 0.46 | 0.04 | 0.945 | Br 86% |
| 65 | 5.28 to 5.54 | 0.45 | 0.02 | 0.940 | Br 73% |
| 66 | 5.49 to 5.67 | 0.41 | 0.02 | 0.936 | Br 68% |
| 67 | 6.43 to 6.65 | 0.15 | 0.04 | 0.913 | Br 77% |
| 68 | 6.55 to 6.71 | 0.16 | 0.03 | 0.911 | Br 81% |
| 69 | 6.64 to 6.77 | 0.17 | 0.02 | 0.909 | Br 83% |
| 70 | 6.70 to 7.06 | 0.21 | 0.04 | 0.906 | Br 56% |
| 71 | 7.04 to 7.31 | 0.07 | 0.02 | 0.897 | Br 61% |
| 72 | 7.16 to 7.45 | 0.05 | 0.03 | 0.893 | Br 56% |
| 73 | 7.25 to 7.52 | 0.10 | 0.03 | 0.890 | Br 62% |
| 74 | 7.38 to 7.60 | 0.12 | 0.03 | 0.888 | Br 65% |
| 75 | 7.50 to 7.70 | 0.16 | 0.02 | 0.885 | Br 71% |
| 76 | 7.54 to 7.77 | 0.17 | 0.02 | 0.883 | Br 70% |
| 77 | 7.61 to 7.83 | 0.16 | 0.02 | 0.881 | Br 66% |
| 78 | 7.76 to 7.97 | 0.17 | 0.02 | 0.878 | Br 66% |
| 79 | 7.87 to 8.03 | 0.20 | 0.02 | 0.875 | Br 69% |
| 80 | 7.93 to 8.21 | 0.18 | 0.02 | 0.873 | Br 62% |
| 81 | 8.06 to 8.47 | 0.17 | 0.04 | 0.867 | Br 59% |

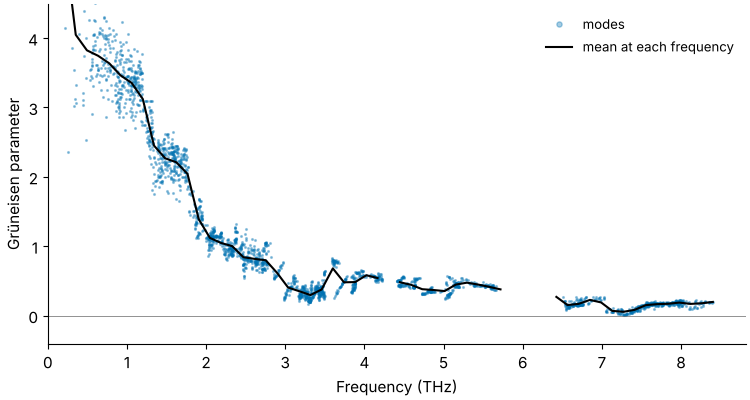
The volume Grüneisen parameters of 2,500 modes of S2 picked at random from the mesh, of which 12 lie outside the plot. A positive one softens as the crystal swells. Modes with a negative one hold 0.0% of the heat capacity at 300 K.

### Expansion to first order

Warming at a fixed cell builds up a thermal pressure, positive in compression, whose slope with temperature is Σ c·γᵢ/V over the modes, where c is a mode's heat capacity. Letting the cell yield turns that into α = S·Σ c·γ/V. At 300 K, Cv = 2.8912 k per atom and V = 30.411 Å³ per atom, so Cv/V = 1.3126 MPa/K.

| Direction | γ, weighted by heat capacity | Thermal pressure's slope (MPa/K) | α (10⁻⁶/K) |
| --- | --- | --- | --- |
| xx | 1.148 | 1.507 | 38.63 |
| yy | 1.137 | 1.492 | 46.00 |
| zz | 1.245 | 1.634 | 34.46 |
| yz | 0.031 | 0.041 | 1.34 |
| xz | 0.010 | 0.013 | 1.53 |
| xy | 0.003 | 0.004 | −5.06 |

The first three add up to a volume coefficient of 119.1×10⁻⁶/K, and the shears are engineering strains. The tensor's principal values are 34.2, 38.1, 46.8×10⁻⁶/K. Zero-point motion alone swells the static cell by 0.53% in volume. The heat capacity at constant pressure adds T·V·α·C·α, which is 0.1211 k per atom at 300 K.

| T (K) | γ = αBV/Cv | α along a (10⁻⁶/K) | along b | along c | α volume | Volume over the static one (%) | Cp (J/(K mol of atoms)) |
| --- | --- | --- | --- | --- | --- | --- | --- |
| 30 | 2.298 | 24.25 | 26.69 | 18.39 | 71.61 | 0.632 | 7.378 |
| 40 | 1.981 | 28.17 | 31.07 | 22.58 | 84.58 | 0.710 | 10.126 |
| 50 | 1.777 | 30.66 | 33.91 | 25.44 | 93.08 | 0.800 | 12.439 |
| 75 | 1.499 | 34.13 | 37.79 | 29.51 | 104.82 | 1.049 | 16.671 |
| 100 | 1.365 | 35.87 | 39.66 | 31.48 | 110.49 | 1.319 | 19.359 |
| 125 | 1.292 | 36.85 | 40.69 | 32.57 | 113.61 | 1.599 | 21.099 |
| 150 | 1.249 | 37.45 | 41.32 | 33.22 | 115.49 | 1.886 | 22.266 |
| 200 | 1.202 | 38.11 | 41.99 | 33.93 | 117.52 | 2.469 | 23.683 |
| 250 | 1.180 | 38.44 | 42.32 | 34.27 | 118.53 | 3.059 | 24.501 |
| 300 | 1.167 | 38.63 | 42.51 | 34.47 | 119.09 | 3.654 | 25.046 |
| 350 | 1.160 | 38.74 | 42.63 | 34.59 | 119.44 | 4.250 | 25.450 |
| 400 | 1.154 | 38.82 | 42.70 | 34.67 | 119.66 | 4.848 | 25.777 |
| 450 | 1.151 | 38.87 | 42.75 | 34.72 | 119.82 | 5.446 | 26.056 |

Under 30 K the mesh is too coarse for the few modes that count. By 500 K the strain from warming has passed 1.7% in the mean or 3% in one direction, and a theory of first order gives no value.

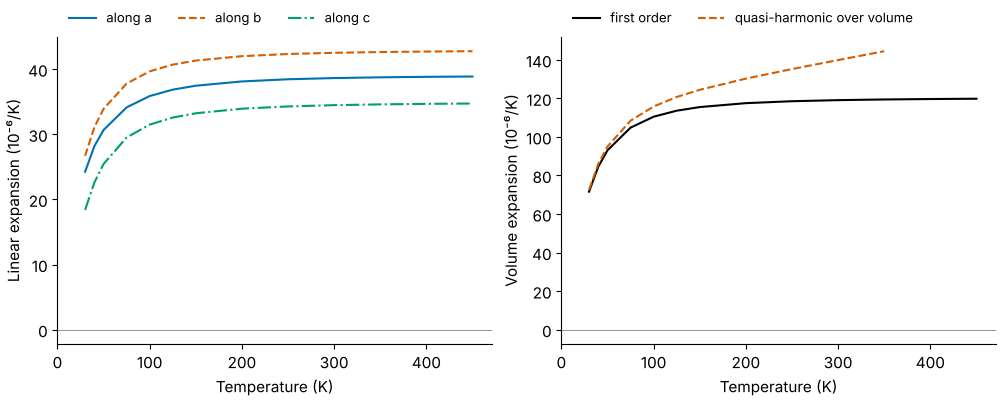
The coefficients of thermal expansion of S2, along the conventional cell's axes to first order (left) and of its volume (right). The first-order curves end before the strain from warming passes 1.7% in the mean or 3% in one direction. The quasi-harmonic curve ends where its least free energy leaves the volumes in the fit, or at 1,000 K.

### The quasi-harmonic approximation over volume

At each of these volumes the cell's shape and the atoms were relaxed in the static potential, and the phonons were calculated again. Energies are in meV per atom, the static one being measured from the static minimum.

| Change (%) | Volume (Å³/atom) | Static energy | Static pressure (GPa) | Lowest mode (THz) | Mean (THz) | Phonons' free energy at 0 K | 300 K | 600 K | 900 K | In the fit |
| --- | --- | --- | --- | --- | --- | --- | --- | --- | --- | --- |
| −3.5 | 29.347 | 1.68 | 0.538 | 0.08i | 3.661 | 22.71 | −55.55 | −220.84 | −426.20 | yes |
| −2.0 | 29.803 | 0.52 | 0.285 | 0.10i | 3.625 | 22.49 | −56.94 | −223.58 | −430.31 | yes |
| −1.0 | 30.107 | 0.13 | 0.135 | 0.12i | 3.603 | 22.35 | −57.84 | −225.37 | −432.99 | yes |
| 0.0 | 30.411 | 0.00 | 0.000 | 0.13i | 3.581 | 22.22 | −58.74 | −227.16 | −435.66 | yes |
| 1.0 | 30.716 | 0.12 | −0.122 | 0.15i | 3.561 | 22.09 | −59.61 | −228.86 | −438.21 | yes |
| 2.0 | 31.020 | 0.46 | −0.232 | 0.17i | 3.542 | 21.97 | −60.43 | −230.49 | −440.63 | yes |
| 3.5 | 31.476 | 1.33 | −0.377 | 0.19i | 3.515 | 21.81 | −61.69 | −232.97 | −444.35 | yes |
| 5.0 | 31.932 | 2.58 | −0.500 | 0.21i | 3.491 | 21.66 | −62.88 | −235.31 | −447.84 | yes |
| 7.0 | 32.540 | 4.74 | −0.633 | 0.22i | 3.461 | 21.47 | −64.49 | −238.52 | −452.64 | no |
| 9.5 | 33.300 | 8.06 | −0.757 | 0.24i | 3.429 | 21.27 | −66.44 | −242.36 | −458.36 | no |

Modes that are imaginary or under 0.1 THz are left out of the sums, and take their entropy with them. So the fit uses the longest run of volumes round the static one in which a real lowest mode keeps a third of its frequency, the share that is left out changes by under 0.05%, the cell relaxed, and the results lie on smooth curves.

The static energy is fitted by a third-order Birch–Murnaghan curve, which gives the calculated pressures within 0.01 GPa, and the phonons' free energy by a parabola, which misses it at 300 K by at most 0.014 meV per atom. Their sum F is least at the equilibrium volume. There B = V·∂²F/∂V², α = (∂s/∂V)/B with s the entropy, and Cp = Cv + T·V·B·α².

| T (K) | Volume (Å³/atom) | B (GPa) | α volume (10⁻⁶/K) | The same to first order | Cp (J/(K mol of atoms)) |
| --- | --- | --- | --- | --- | --- |
| 0 | 30.5723 | 12.6 | 0.0 | 0.0 | 0.000 |
| 50 | 30.6563 | 12.3 | 95.1 | 93.1 | 12.502 |
| 75 | 30.7351 | 12.0 | 108.4 | 104.8 | 16.726 |
| 100 | 30.8211 | 11.8 | 115.8 | 110.5 | 19.410 |
| 125 | 30.9128 | 11.5 | 120.7 | 113.6 | 21.148 |
| 150 | 31.0078 | 11.3 | 124.4 | 115.5 | 22.316 |
| 200 | 31.2056 | 10.7 | 130.3 | 117.5 | 23.740 |
| 250 | 31.4137 | 10.3 | 135.2 | 118.5 | 24.575 |
| 300 | 31.6308 | 9.8 | 139.9 | 119.1 | 25.143 |
| 350 | 31.8563 | 9.3 | 144.5 | 119.4 | 25.578 |

By 400 K the least free energy has left the volumes in the fit, and no value is given.

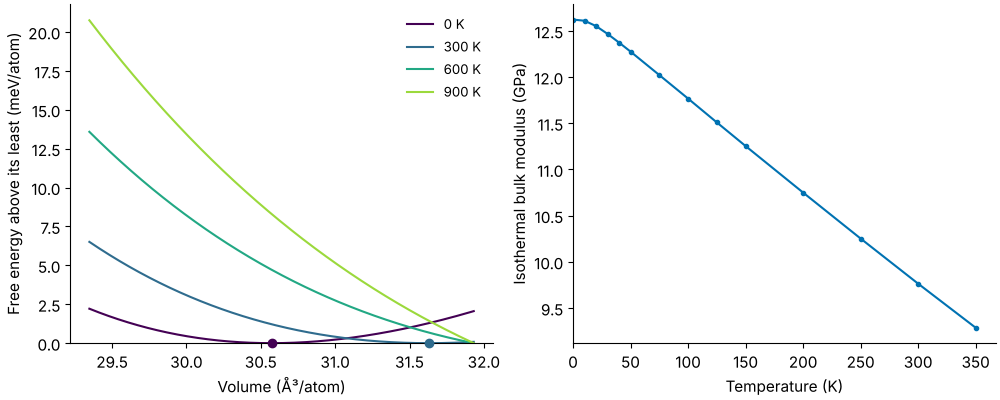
The fitted quasi-harmonic free energy of S2 against volume, each curve measured from its own lowest value, with a dot on each minimum that lies inside the range (left). The bulk modulus is the curvature at the minimum (right).

### Error bars

The first-order calculation was repeated with a supercell of 567 atoms, a mesh of 10×8×2 and strains of ±1.0%. Its lowest mode is 0.10 THz. At 300 K the two runs give the following.

| Run | α along a (10⁻⁶/K) | along b | along c | α volume | γ = αBV/Cv | Static B (GPa) | Cp (J/(K mol of atoms)) | Entropy (J/(K mol of atoms)) |
| --- | --- | --- | --- | --- | --- | --- | --- | --- |
| Main | 38.63 | 42.51 | 34.47 | 119.09 | 1.17 | 12.86 | 25.05 | 44.76 |
| Repeated | 37.75 | 42.65 | 35.03 | 119.01 | 1.17 | 12.90 | 25.05 | 44.78 |

The fit over volume was repeated without an outer volume.

| Fit | B (GPa) | α volume (10⁻⁶/K) |
| --- | --- | --- |
| All volumes | 9.76 | 139.89 |
| Without the smallest | 9.78 | 139.63 |

The potential was tested against r²SCAN+rVV10 in a cell of 27 atoms of S2, at rest and with every atom moved at random by about 0.06 Å along each axis, one way and then the opposite way. The part of the forces that changes sign is harmonic, and the part that keeps its sign is anharmonic.

| Part | DFT's rms force (eV/Å) | The potential's over DFT's, by least squares | Rms miss |
| --- | --- | --- | --- |
| Harmonic | 0.5778 | 0.98 | 3% |
| Anharmonic | 0.1551 | 0.99 | 2% |

Scaling each set of constants to match DFT gives a further row. The expansion goes as the cubic constants over the square of the harmonic ones, γ as their plain ratio, B as the harmonic ones, and the entropy as −1.5R times their logarithm.

| Value | Source | Arithmetic | Change |
| --- | --- | --- | --- |
| Volume expansion, first order (10⁻⁶/K) | supercell, mesh and strain | 119.01 − 119.09 | −0.08 |
| Volume expansion, first order (10⁻⁶/K) | the two theories | 139.89 − 119.09 | 20.80 |
| Volume expansion, first order (10⁻⁶/K) | the potential against DFT | 119.09 × (0.98²/0.99 − 1) | −3.56 |
| Volume expansion, quasi-harmonic over volume (10⁻⁶/K) | the two theories | 119.09 − 139.89 | −20.80 |
| Volume expansion, quasi-harmonic over volume (10⁻⁶/K) | the fit's range | 139.63 − 139.89 | −0.26 |
| Volume expansion, quasi-harmonic over volume (10⁻⁶/K) | the potential against DFT | 139.89 × (0.98²/0.99 − 1) | −4.18 |
| Grüneisen parameter, αBV/Cv | supercell, mesh and strain | 1.17 − 1.17 | 0.00 |
| Grüneisen parameter, αBV/Cv | the two theories | 20.80 × 0.0098, which is BV/Cv in 10⁶ K | 0.20 |
| Grüneisen parameter, αBV/Cv | the potential against DFT | 1.17 × (0.98/0.99 − 1) | −0.01 |
| Cp (J/(K mol of atoms)) | supercell, mesh and strain | 25.05 − 25.05 | 0.00 |
| Cp (J/(K mol of atoms)) | the expansion's bar | 2 × 21.10/119.09 × 1.01, which is Cp − Cv | 0.36 |
| Vibrational entropy (J/(K mol of atoms)) | supercell, mesh and strain | 44.78 − 44.76 | 0.02 |
| Vibrational entropy (J/(K mol of atoms)) | the potential against DFT | 1.5R × ln 0.98 | −0.25 |
| Static bulk modulus (GPa) | supercell, mesh and strain | 12.90 − 12.86 | 0.04 |
| Static bulk modulus (GPa) | the potential against DFT | 12.86 × (1/0.98 − 1) | 0.26 |
| Bulk modulus, quasi-harmonic over volume (GPa) | the fit's range | 9.78 − 9.76 | 0.02 |
| Bulk modulus, quasi-harmonic over volume (GPa) | the potential against DFT | 9.76 × (1/0.98 − 1) | 0.20 |

A value's bar is the root of the sum of the squares of its changes, and at least one in the last place that is printed.

## The polymorph's values

| At 300 K | Value | Error bar | The bar covers |
| --- | --- | --- | --- |
| Volume expansion, first order (10⁻⁶/K) | 119.1 | ±21.1 | supercell, mesh and strain; the two theories; the potential against DFT |
| Volume expansion, quasi-harmonic over volume (10⁻⁶/K) | 139.9 | ±21.2 | the two theories; the fit's range; the potential against DFT |
| Grüneisen parameter, αBV/Cv | 1.17 | ±0.20 | supercell, mesh and strain; the two theories; the potential against DFT |
| Cp (J/(K mol of atoms)) | 25.05 | ±0.36 | supercell, mesh and strain; the expansion's bar |
| Vibrational entropy (J/(K mol of atoms)) | 44.76 | ±0.25 | supercell, mesh and strain; the potential against DFT |
| Static bulk modulus (GPa) | 12.9 | ±0.3 | supercell, mesh and strain; the potential against DFT |
| Bulk modulus, quasi-harmonic over volume (GPa) | 9.8 | ±0.2 | the fit's range; the potential against DFT |
| Cp (J/(g K)) | 0.265 | ±0.004 | supercell, mesh and strain; the expansion's bar |
| Debye temperature of the hot limit, from the mean square frequency (K) | 261 | not calculated | nothing |

The linear expansion of S2 at 300 K, to first order and in 10⁻⁶/K, is:

| Run | Along a | Along b | Along c | Least principal value | Middle | Greatest |
| --- | --- | --- | --- | --- | --- | --- |
| Main | 38.6 | 42.5 | 34.5 | 34.2 | 38.1 | 46.8 |
| Repeated with other settings | 37.7 | 42.6 | 35.0 | 35.0 | 37.2 | 46.9 |

As a test, six supercells were drawn from the harmonic phonons' own distribution of displacements, with zero-point motion. This is the rms force that the harmonic constants miss in them, as a share of the whole, at the first of 100, 300 and 600 K where it passes 40%. The test's supercell is smaller than the phonons', and has harmonic constants of its own. A large share need not shift an element's mean frequency much.

| T (K) | All atoms of S2 | Se | Br | Lu | Ta |
| --- | --- | --- | --- | --- | --- |
| 600 | 40% | 32% | 43% | 38% | 33% |

No bar covers anharmonicity beyond the quasi-harmonic level or the functional's error. The test against DFT enters only as overall ratios of the forces in a fixed cell, and strains nothing, so the potential's error can be far over these bars, most of all in the bulk modulus. With the force constants interpolated between the supercell's own wave vectors, S2 has imaginary modes down to 0.14i THz, which are left out of any sum that meets them. At q = (−1/26, 3/26, −3/26) in the conventional cell's reciprocal axes, interpolation gives 0.14i THz, and a supercell that holds that wave vector gives 0.24 THz. So that mode is an artefact of the interpolation. For Br in S2 43% of the rms force isn't harmonic at 600 K, so that element's motion is rough from there. No separate long-range electric term is added to the phonons, so the splitting of longitudinal from transverse optical modes is missing at Γ and rough near it. Values above room temperature assume that the phase survives.
